# The search for the structures of Na5SbO

The nominal charges in Na5SbO are Na +1, Sb -3 and O -2. A search relaxed 29557 starts, in cells of up to 56 atoms, and found 2354 distinct states, numbered from the lowest. These energies come from a learned interatomic potential, not from DFT, and are for static structures at zero pressure. They are in meV per atom above the lowest state. A structure is given by its space group, its conventional cell in Å and degrees, and one atom of each site, with its Wyckoff position and fractional coordinates. Wave vectors and meshes refer to the primitive cell that was calculated, which isn't always the one printed. An atom's neighbours are those within 1.2 times the distance of its nearest, with each distance scaled by the two atoms' covalent radii, and any within the sum of those radii.

## The course of the search

Of the states, 14 lie within 5 meV/atom of the lowest, 30 within 10, 108 within 25, 532 within 50 and 1988 within 100. After the first search, 3 more lineages each began from starts of their own, and then all were merged. Before the merger the first search ended at 0.0 meV/atom, and the others at 0.0, 0.0 and 0.0. Of the single starts from known types or random cells, 13 relaxed straight to the lowest state, or were merged with one that did; a search can also get there by changing other states. Within 50 meV/atom of it, starts reached 532 states, 326 of them only once and 62 twice. By the Chao1 estimate about 841 more in that range were missed.

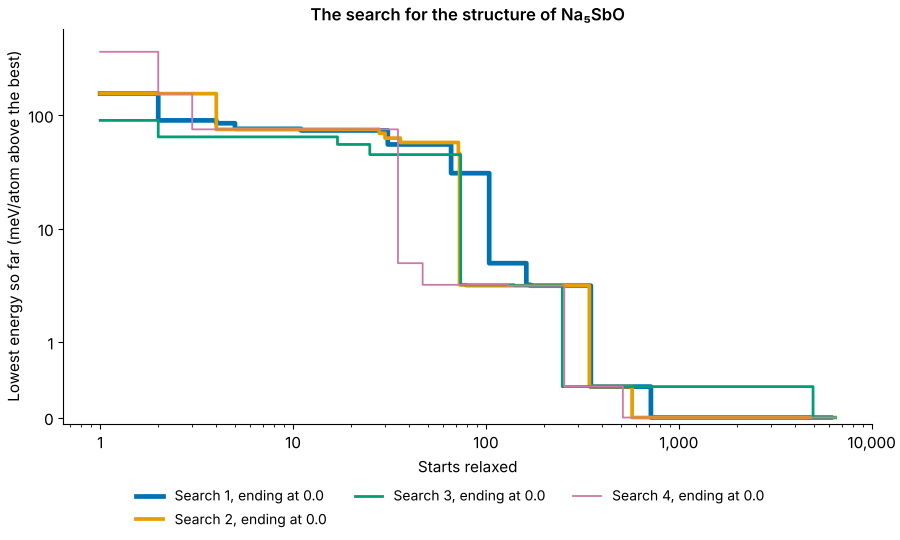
The lowest energy against the number of starts in 4 independent searches, which ended at 0.0, 0.0, 0.0 and 0.0 meV/atom above the lowest state. They were then merged, and 3,960 more starts, not shown, found nothing lower. The energy axis is linear up to 1 meV/atom and logarithmic above.

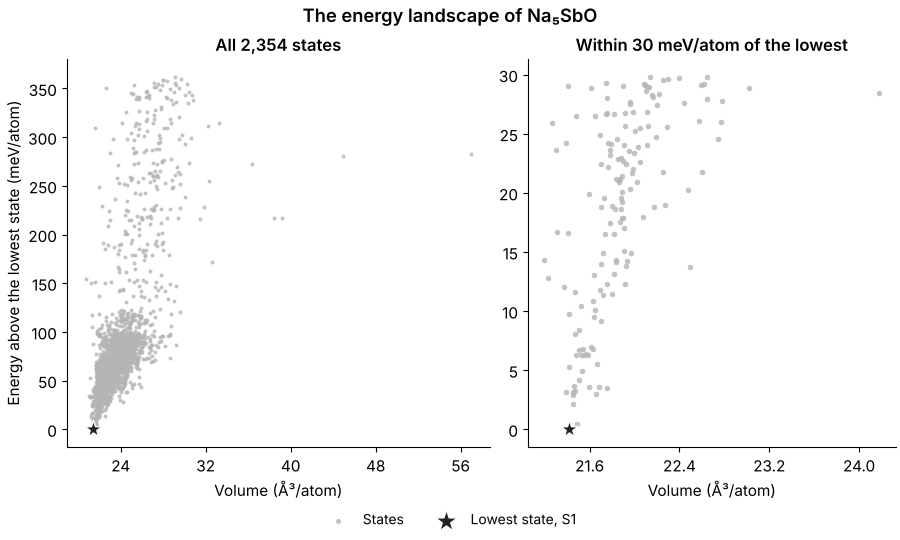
The energy and volume of the 2,354 states that the search relaxed fully, of which 152 lie within 30 meV/atom of the lowest. The lowest, S1, has space group Pnma and 21.41 Å³/atom. Only the lower starts were followed to the end, so high states are under-counted.

## The low-lying structures

S1, with 28 atoms in the cell that was calculated:
Pnma; a 5.908, b 6.331, c 16.029, α 90.0, β 90.0, γ 90.0
Na 8d 0.013 0.028 0.255
Na 8d 0.812 0.008 0.422
Na 4c 0.095 0.750 0.907
Sb 4c 0.782 0.750 0.099
O 4c 0.241 0.250 0.180
Na has 4 Sb/O at 2.28–3.59 Å.
Volume 21.41 Å³/atom. Energy 0.0 meV/atom.
By those neighbours, the Na polyhedra share corners, edges and faces with one another and form a three-dimensional network. All the bonds between cations and anions together form a three-dimensional network.

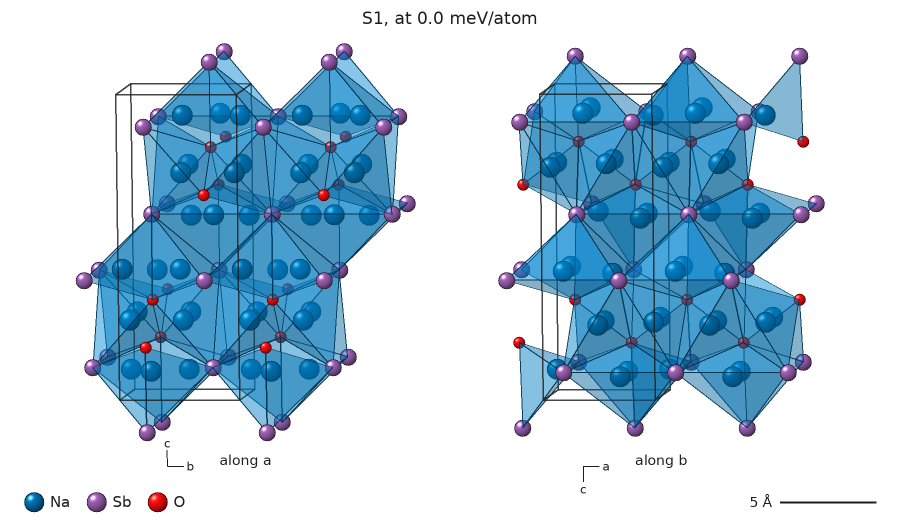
S1, at 0.0 meV/atom, seen along a (left) and along b (right), with its conventional cell outlined. Polyhedra are drawn round Na.

S2, with 14 atoms in the cell that was calculated:
C2/m; a 16.015, b 6.335, c 5.931, α 90.0, β 90.6, γ 90.0
Na 4i 0.840 0.500 0.093
Na 8j 0.671 0.759 0.316
Na 4g 0.000 0.731 0.000
Na 4h 0.000 0.286 0.500
Sb 4i 0.848 0.000 0.224
O 4i 0.570 0.000 0.238
Na has 3 or 4 Sb/O at 2.27–3.54 Å (uncounted ones from 3.61).
Volume 21.49 Å³/atom. Energy +0.4 meV/atom.
By those neighbours, the Na polyhedra share corners and edges with one another and form a three-dimensional network. All the bonds between cations and anions together form a three-dimensional network.

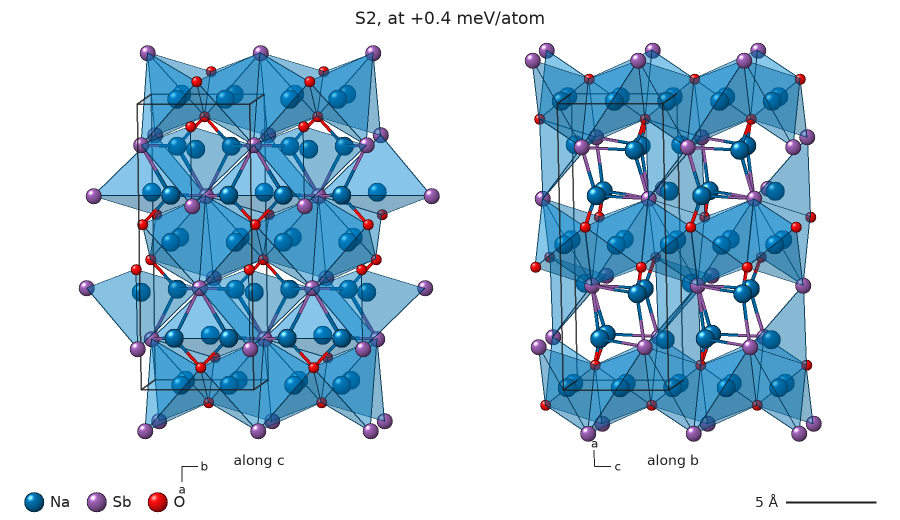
S2, at +0.4 meV/atom, seen along c (left) and along b (right), with its conventional cell outlined. Polyhedra are drawn round Na where four to nine neighbours enclose it.

S3, with 28 atoms in the cell that was calculated:
P-1; a 5.957, b 6.284, c 16.590, α 100.9, β 99.8, γ 90.0
Na 2i 0.770 0.345 0.171
Na 2i 0.277 0.992 0.502
Na 2i 0.000 0.732 0.000
Na 2i 0.528 0.597 0.673
Na 2i 0.500 0.714 0.000
Na 2i 0.229 0.172 0.829
Na 2i 0.277 0.510 0.502
Na 2i 0.929 0.827 0.654
Na 2i 0.472 0.925 0.327
Na 2i 0.173 0.579 0.159
Sb 2i 0.946 0.674 0.349
Sb 2i 0.699 0.924 0.849
O 2i 0.442 0.215 0.430
O 2i 0.202 0.465 0.930
Na has 3 or 4 Sb/O at 2.27–3.68 Å (uncounted ones from 3.61).
Volume 21.45 Å³/atom. Energy +2.2 meV/atom.
By those neighbours, the Na polyhedra share corners, edges and faces with one another and form a three-dimensional network. All the bonds between cations and anions together form a three-dimensional network.

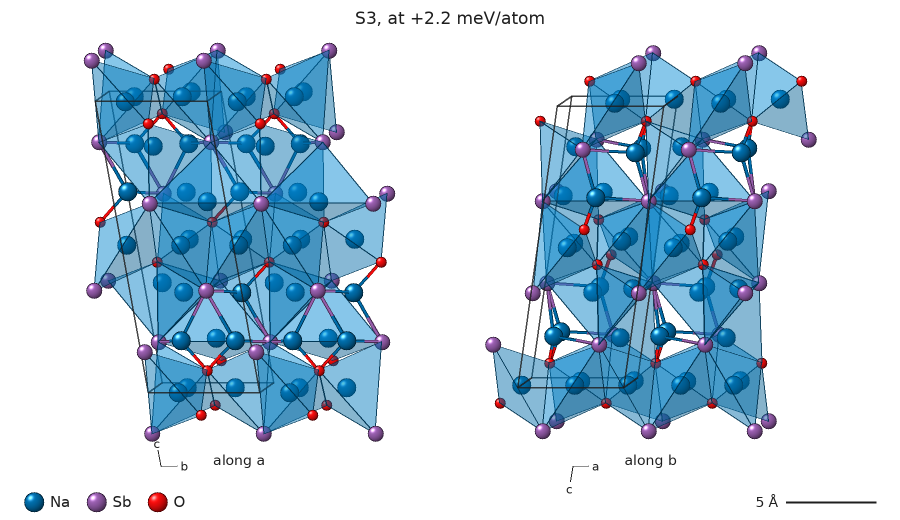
S3, at +2.2 meV/atom, seen along a (left) and along b (right), with its conventional cell outlined. Polyhedra are drawn round Na where four to nine neighbours enclose it.

S4, with 28 atoms in the cell that was calculated:
P1; a 5.893, b 6.337, c 16.086, α 90.0, β 90.3, γ 90.0
Na 0.799 0.762 0.688
Na 0.582 0.504 0.856
Na 0.391 0.004 0.675
Na 0.796 0.742 0.189
Na 0.295 0.243 0.342
Na 0.170 0.263 0.845
Na 0.001 0.229 0.523
Na 0.372 0.504 0.162
Na 0.001 0.779 0.523
Na 0.488 0.739 0.014
Na 0.497 0.228 0.512
Na 0.984 0.289 0.016
Na 0.875 0.004 0.370
Na 0.984 0.719 0.016
Na 0.496 0.781 0.512
Na 0.488 0.269 0.014
Na 0.795 0.266 0.189
Na 0.295 0.765 0.342
Na 0.172 0.746 0.845
Na 0.799 0.246 0.688
Sb 0.253 0.004 0.164
Sb 0.761 0.504 0.368
Sb 0.710 0.004 0.863
Sb 0.269 0.504 0.669
O 0.225 0.004 0.447
O 0.720 0.504 0.085
O 0.728 0.004 0.586
O 0.249 0.504 0.947
Na has 3 or 4 Sb/O at 2.28–3.62 Å (uncounted ones from 3.53).
Volume 21.45 Å³/atom. Energy +2.9 meV/atom.
By those neighbours, the Na polyhedra share corners, edges and faces with one another and form a three-dimensional network. All the bonds between cations and anions together form a three-dimensional network.

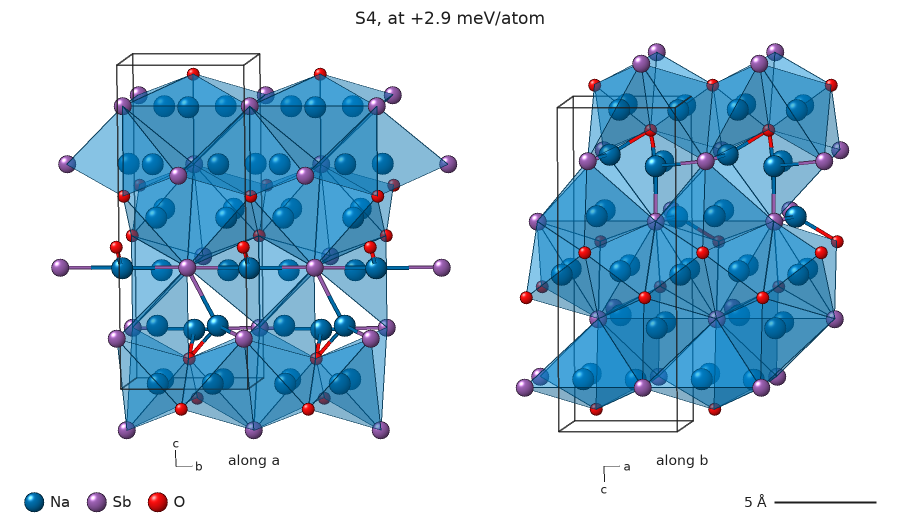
S4, at +2.9 meV/atom, seen along a (left) and along b (right), with its conventional cell outlined. Polyhedra are drawn round Na where four to nine neighbours enclose it.

S5, with 28 atoms in the cell that was calculated:
P21/c; a 8.604, b 6.009, c 12.619, α 90.0, β 111.6, γ 90.0
Na 4e 0.997 0.994 0.606
Na 4e 0.338 0.702 0.950
Na 4e 0.692 0.907 0.923
Na 4e 0.007 0.001 0.120
Na 4e 0.648 0.157 0.310
Sb 4e 0.299 0.238 0.827
O 4e 0.861 0.266 0.469
Na has 3 or 4 Sb/O at 2.26–3.72 Å (uncounted ones from 3.67).
Volume 21.66 Å³/atom. Energy +3.0 meV/atom.
By those neighbours, the Na polyhedra share corners, edges and faces with one another and form a three-dimensional network. All the bonds between cations and anions together form a three-dimensional network.

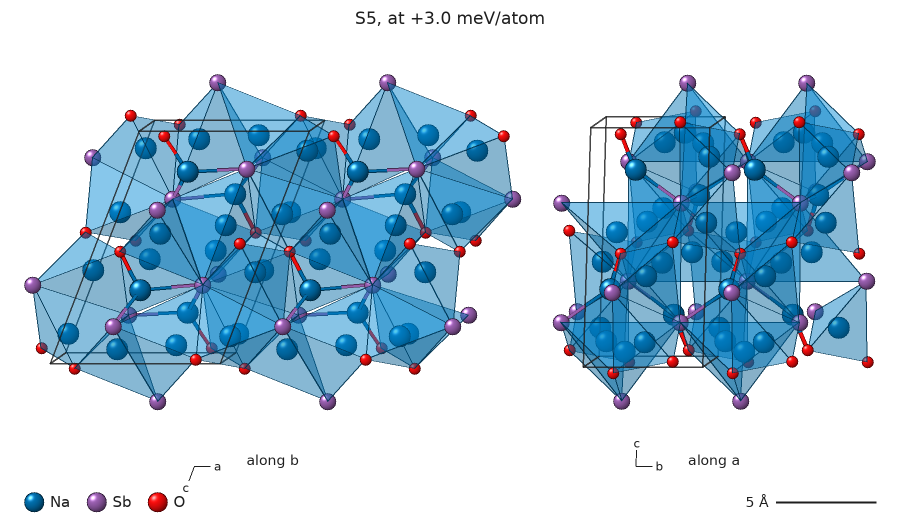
S5, at +3.0 meV/atom, seen along b (left) and along a (right), with its conventional cell outlined. Polyhedra are drawn round Na where four to nine neighbours enclose it.

S6, with 14 atoms in the cell that was calculated:
P21/m; a 5.986, b 6.238, c 8.560, α 90.0, β 110.0, γ 90.0
Na 2e 0.506 0.250 0.301
Na 4f 0.220 0.991 0.993
Na 4f 0.880 0.990 0.651
Sb 2e 0.631 0.750 0.299
O 2e 0.095 0.250 0.141
Na has 3 or 4 Sb/O at 2.29–3.35 Å.
Volume 21.45 Å³/atom. Energy +3.1 meV/atom.
By those neighbours, the Na polyhedra share corners and edges with one another and form a three-dimensional network. All the bonds between cations and anions together form a three-dimensional network.

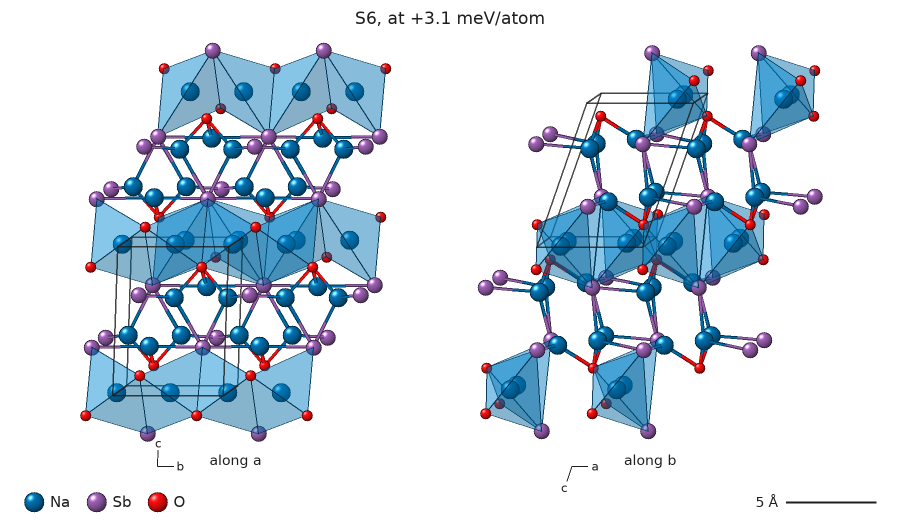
S6, at +3.1 meV/atom, seen along a (left) and along b (right), with its conventional cell outlined. Polyhedra are drawn round Na where four to nine neighbours enclose it.

S7, with 28 atoms in the cell that was calculated:
Pnma; a 11.116, b 6.254, c 8.613, α 90.0, β 90.0, γ 90.0
Na 8d 0.402 0.493 0.804
Na 8d 0.115 0.511 0.960
Na 4c 0.872 0.750 0.329
Sb 4c 0.170 0.750 0.627
O 4c 0.519 0.750 0.367
Na has 3 or 4 Sb/O at 2.29–3.44 Å.
Volume 21.39 Å³/atom. Energy +3.2 meV/atom.
By those neighbours, the Na polyhedra share corners and edges with one another and form a three-dimensional network. All the bonds between cations and anions together form a three-dimensional network.

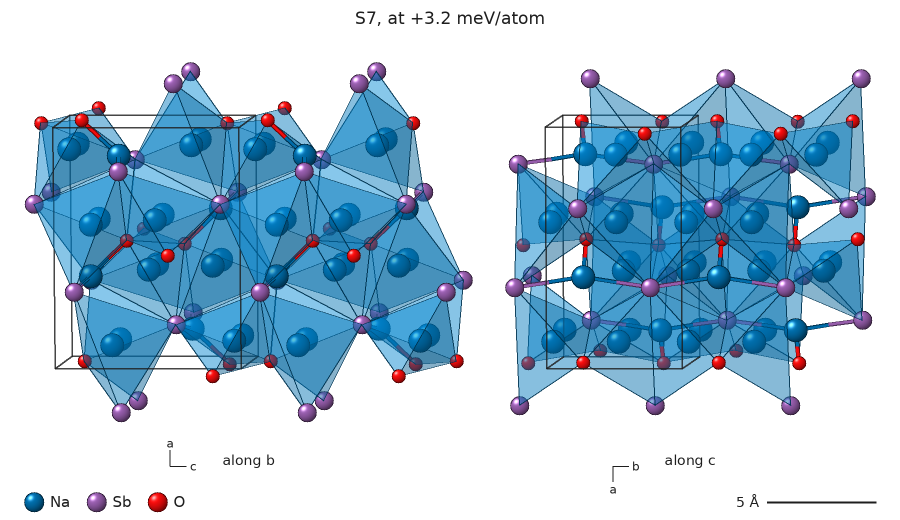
S7, at +3.2 meV/atom, seen along b (left) and along c (right), with its conventional cell outlined. Polyhedra are drawn round Na where four to nine neighbours enclose it.

S8, with 28 atoms in the cell that was calculated:
P-1; a 5.900, b 8.674, c 12.420, α 71.0, β 90.0, γ 90.0
Na 2i 0.209 0.386 0.959
Na 2i 0.710 0.114 0.541
Na 2i 0.706 0.872 0.780
Na 2i 0.205 0.628 0.720
Na 2i 0.623 0.473 0.826
Na 2i 0.124 0.027 0.674
Na 2i 0.489 0.872 0.140
Na 2i 0.490 0.646 0.365
Na 2i 0.010 0.146 0.865
Na 2i 0.990 0.628 0.360
Sb 2i 0.754 0.725 0.575
Sb 2i 0.255 0.775 0.925
O 2i 0.281 0.353 0.786
O 2i 0.782 0.147 0.715
Na has 3 or 4 Sb/O at 2.30–3.57 Å (uncounted ones from 3.65).
Volume 21.47 Å³/atom. Energy +3.2 meV/atom.
By those neighbours, the Na polyhedra share corners and edges with one another and form a three-dimensional network. All the bonds between cations and anions together form a three-dimensional network.

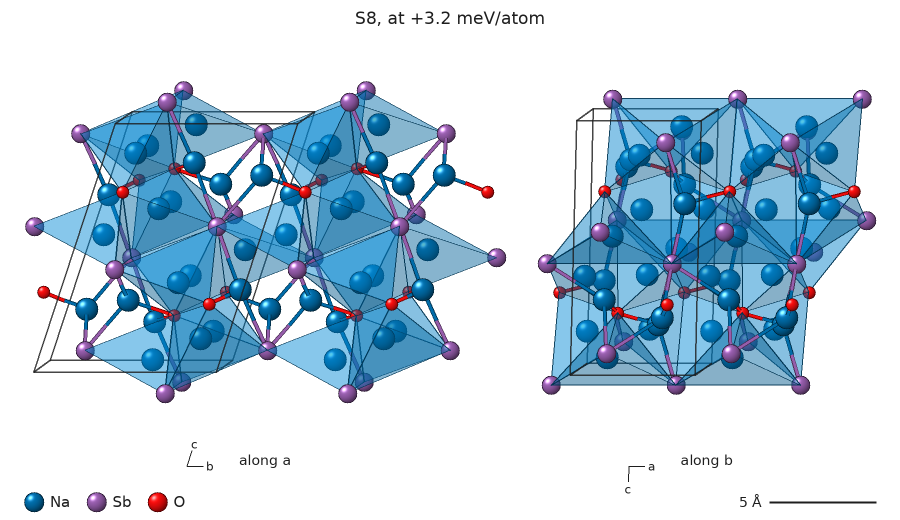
S8, at +3.2 meV/atom, seen along a (left) and along b (right), with its conventional cell outlined. Polyhedra are drawn round Na where four to nine neighbours enclose it.

S9, with 28 atoms in the cell that was calculated:
P21/c; a 8.598, b 6.143, c 12.421, α 90.0, β 111.8, γ 90.0
Na 4e 0.996 0.485 0.106
Na 4e 0.677 0.784 0.576
Na 4e 0.644 0.912 0.339
Na 4e 0.989 0.499 0.382
Na 4e 0.673 0.451 0.412
Sb 4e 0.701 0.267 0.669
O 4e 0.140 0.241 0.026
Na has 3 or 4 Sb/O at 2.25–3.54 Å.
Volume 21.75 Å³/atom. Energy +3.5 meV/atom.
By those neighbours, the Na polyhedra share corners, edges and faces with one another and form a three-dimensional network. All the bonds between cations and anions together form a three-dimensional network.

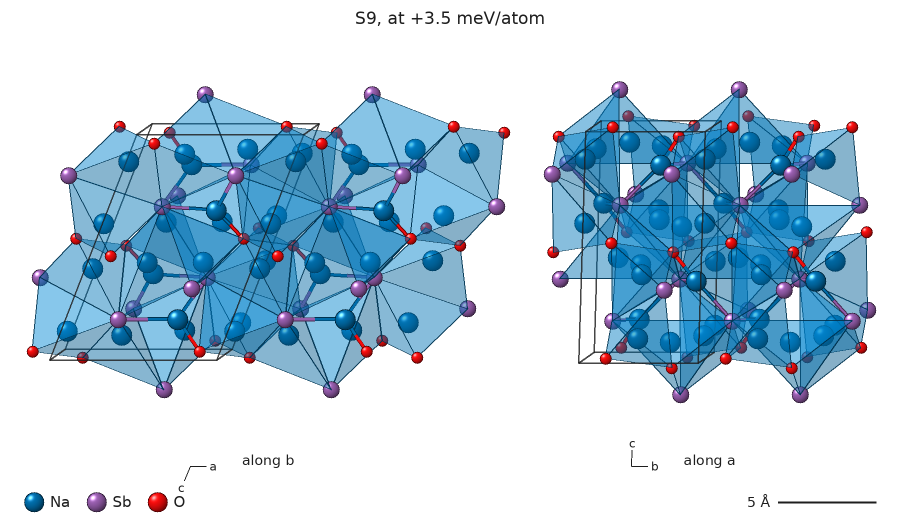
S9, at +3.5 meV/atom, seen along b (left) and along a (right), with its conventional cell outlined. Polyhedra are drawn round Na where four to nine neighbours enclose it.

S10, with 28 atoms in the cell that was calculated:
P21/c; a 8.603, b 6.210, c 12.143, α 90.0, β 111.3, γ 90.0
Na 4e 0.500 0.486 0.890
Na 4e 0.808 0.767 0.406
Na 4e 0.854 0.957 0.636
Na 4e 0.510 0.503 0.616
Na 4e 0.840 0.482 0.600
Sb 4e 0.800 0.260 0.333
O 4e 0.359 0.246 0.976
Na has 3 or 4 Sb/O at 2.26–3.70 Å.
Volume 21.59 Å³/atom. Energy +3.5 meV/atom.
By those neighbours, the Na polyhedra share corners, edges and faces with one another and form a three-dimensional network. All the bonds between cations and anions together form a three-dimensional network.

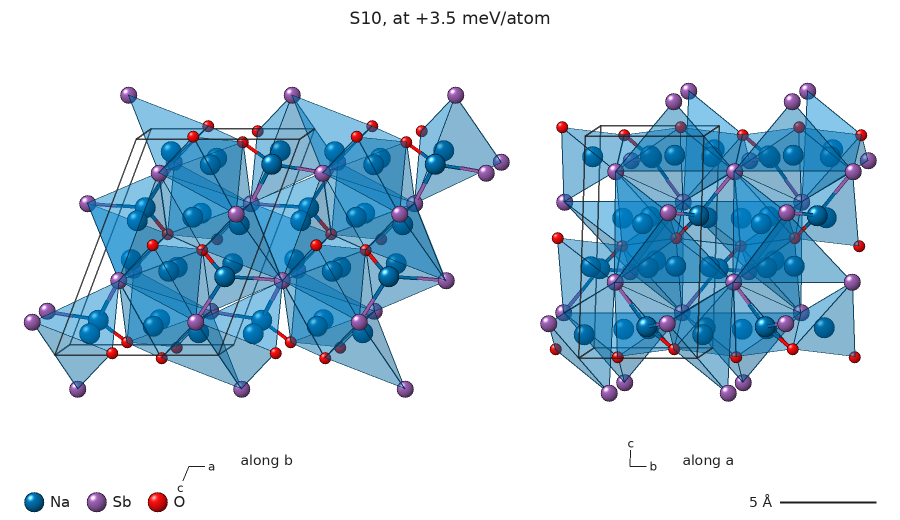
S10, at +3.5 meV/atom, seen along b (left) and along a (right), with its conventional cell outlined. Polyhedra are drawn round Na where four to nine neighbours enclose it.

S11, with 28 atoms in the cell that was calculated:
P-1; a 6.182, b 8.599, c 12.130, α 70.3, β 90.0, γ 90.0
Na 2i 0.016 0.610 0.892
Na 2i 0.484 0.110 0.392
Na 2i 0.724 0.401 0.414
Na 2i 0.776 0.901 0.915
Na 2i 0.563 0.208 0.648
Na 2i 0.936 0.707 0.149
Na 2i 0.999 0.894 0.617
Na 2i 0.501 0.394 0.117
Na 2i 0.032 0.240 0.594
Na 2i 0.467 0.740 0.094
Sb 2i 0.235 0.467 0.332
Sb 2i 0.265 0.967 0.832
O 2i 0.256 0.385 0.975
O 2i 0.244 0.885 0.475
Na has 3 or 4 Sb/O at 2.25–3.63 Å.
Volume 21.69 Å³/atom. Energy +3.6 meV/atom.
By those neighbours, the Na polyhedra share corners, edges and faces with one another and form a three-dimensional network. All the bonds between cations and anions together form a three-dimensional network.

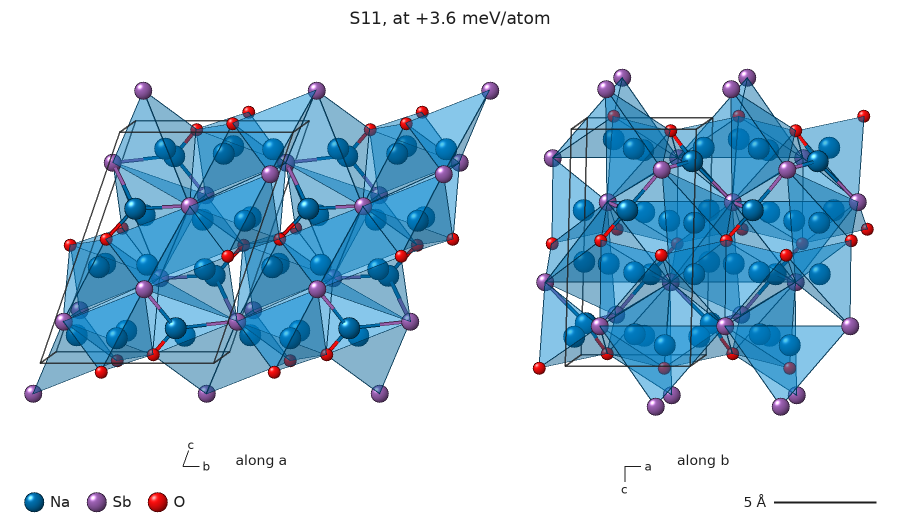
S11, at +3.6 meV/atom, seen along a (left) and along b (right), with its conventional cell outlined. Polyhedra are drawn round Na where four to nine neighbours enclose it.

S12, with 28 atoms in the cell that was calculated:
Ima2; a 6.283, b 32.128, c 5.952, α 90.0, β 90.0, γ 90.0
Na 4a 0.500 0.000 0.918
Na 8c 0.973 0.253 0.873
Na 8c 0.508 0.164 0.574
Na 8c 0.488 0.413 0.703
Na 4b 0.250 0.078 0.791
Na 4b 0.750 0.329 0.479
Na 4a 0.000 0.000 0.367
Sb 4b 0.750 0.076 0.660
Sb 4b 0.250 0.325 0.605
O 4b 0.750 0.215 0.645
O 4b 0.250 0.465 0.625
Na has 3 or 4 Sb/O at 2.27–3.62 Å (uncounted ones from 3.65).
Volume 21.46 Å³/atom. Energy +3.7 meV/atom.
By those neighbours, the Na polyhedra share corners, edges and faces with one another and form a three-dimensional network. All the bonds between cations and anions together form a three-dimensional network.

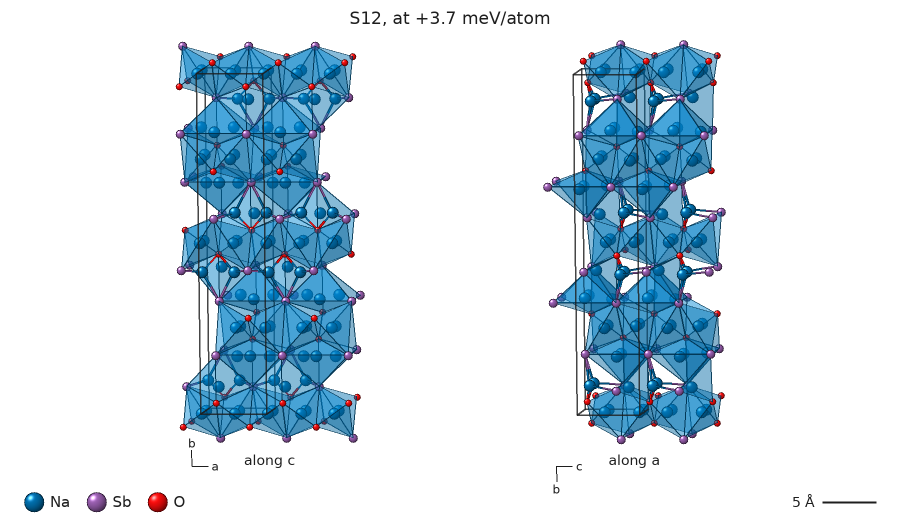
S12, at +3.7 meV/atom, seen along c (left) and along a (right), with its conventional cell outlined. Polyhedra are drawn round Na where four to nine neighbours enclose it.

S13, with 42 atoms in the cell that was calculated:
P1; a 5.922, b 12.431, c 12.441, α 80.5, β 90.0, γ 90.0
Na 0.839 0.614 0.245
Na 0.536 0.261 0.246
Na 0.035 0.256 0.236
Na 0.643 0.032 0.314
Na 0.421 0.669 0.347
Na 0.534 0.103 0.083
Na 0.030 0.112 0.094
Na 0.232 0.929 0.252
Na 0.828 0.772 0.408
Na 0.218 0.085 0.413
Na 0.143 0.002 0.680
Na 0.328 0.261 0.587
Na 0.033 0.596 0.565
Na 0.532 0.587 0.579
Na 0.718 0.948 0.582
Na 0.532 0.438 0.430
Na 0.032 0.447 0.416
Na 0.920 0.365 0.648
Na 0.732 0.105 0.743
Na 0.339 0.420 0.749
Na 0.836 0.437 0.073
Na 0.337 0.596 0.922
Na 0.034 0.930 0.911
Na 0.531 0.921 0.901
Na 0.842 0.281 0.914
Na 0.536 0.777 0.759
Na 0.037 0.772 0.749
Na 0.917 0.704 0.976
Na 0.415 0.329 0.019
Na 0.344 0.753 0.080
Sb 0.290 0.833 0.513
Sb 0.777 0.868 0.147
Sb 0.276 0.166 0.848
Sb 0.790 0.200 0.482
Sb 0.297 0.500 0.182
Sb 0.798 0.534 0.813
O 0.760 0.588 0.428
O 0.301 0.114 0.232
O 0.802 0.920 0.763
O 0.260 0.446 0.566
O 0.765 0.253 0.096
O 0.266 0.781 0.898
Na has 3 or 4 Sb/O at 2.28–3.81 Å (uncounted ones from 3.50).
Volume 21.51 Å³/atom. Energy +4.2 meV/atom.
By those neighbours, the Na polyhedra share corners, edges and faces with one another and form a three-dimensional network. All the bonds between cations and anions together form a three-dimensional network.

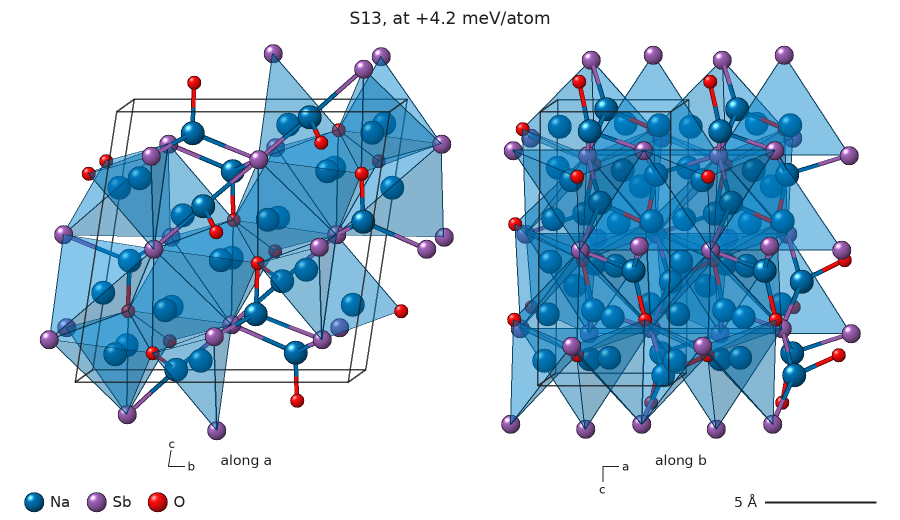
S13, at +4.2 meV/atom, seen along a (left) and along b (right), with its conventional cell outlined. Polyhedra are drawn round Na where four to nine neighbours enclose it.

S14, with 28 atoms in the cell that was calculated:
Pnma; a 11.101, b 6.255, c 8.682, α 90.0, β 90.0, γ 90.0
Na 8d 0.393 0.491 0.563
Na 8d 0.071 0.488 0.681
Na 4c 0.261 0.250 0.864
Sb 4c 0.321 0.750 0.874
O 4c 0.551 0.250 0.618
Na has 3 or 4 Sb/O at 2.31–3.63 Å.
Volume 21.53 Å³/atom. Energy +4.9 meV/atom.
By those neighbours, the Na polyhedra share corners and edges with one another and form a three-dimensional network. All the bonds between cations and anions together form a three-dimensional network.

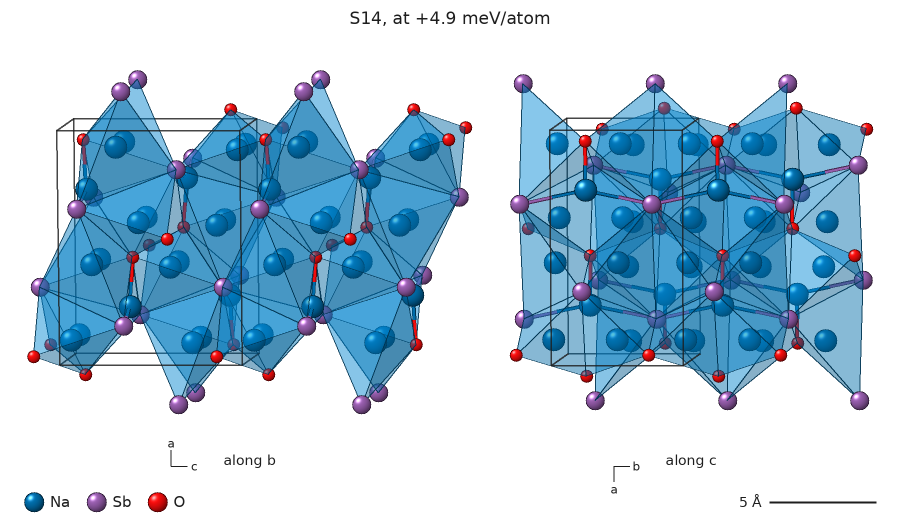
S14, at +4.9 meV/atom, seen along b (left) and along c (right), with its conventional cell outlined. Polyhedra are drawn round Na where four to nine neighbours enclose it.

S15, with 14 atoms in the cell that was calculated:
Cmc21; a 6.335, b 16.171, c 5.853, α 90.0, β 90.0, γ 90.0
Na 8b 0.727 0.507 0.745
Na 4a 0.000 0.855 0.868
Na 8b 0.260 0.674 0.949
Sb 4a 0.500 0.851 0.978
O 4a 0.000 0.931 0.517
Na has 3 or 4 Sb/O at 2.31–3.53 Å (uncounted ones from 3.57).
Volume 21.41 Å³/atom. Energy +5.3 meV/atom.
By those neighbours, the Na polyhedra share corners and edges with one another and form a three-dimensional network. All the bonds between cations and anions together form a three-dimensional network.

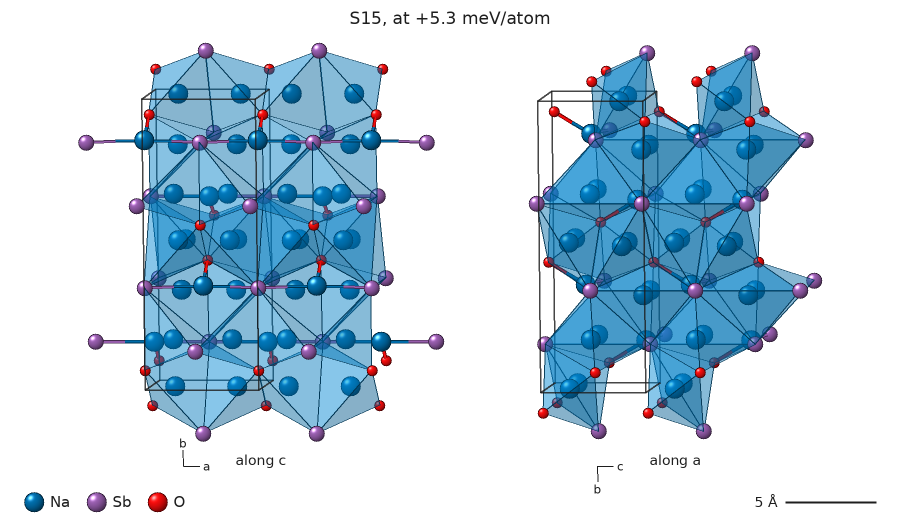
S15, at +5.3 meV/atom, seen along c (left) and along a (right), with its conventional cell outlined. Polyhedra are drawn round Na where four to nine neighbours enclose it.

S16, with 28 atoms in the cell that was calculated:
P1; a 6.106, b 6.209, c 16.003, α 90.4, β 90.4, γ 90.2
Na 0.965 0.331 0.439
Na 0.476 0.682 0.593
Na 0.154 0.020 0.094
Na 0.402 0.751 0.928
Na 0.971 0.471 0.264
Na 0.985 0.967 0.769
Na 0.167 0.501 0.096
Na 0.736 0.919 0.424
Na 0.471 0.027 0.267
Na 0.496 0.974 0.766
Na 0.810 0.984 0.939
Na 0.487 0.520 0.764
Na 0.995 0.530 0.769
Na 0.479 0.482 0.270
Na 0.489 0.317 0.440
Na 0.800 0.502 0.938
Na 0.564 0.251 0.105
Na 0.000 0.672 0.594
Na 0.231 0.082 0.609
Na 0.982 0.035 0.264
Sb 0.734 0.234 0.616
Sb 0.232 0.767 0.417
Sb 0.257 0.251 0.917
Sb 0.709 0.751 0.116
O 0.729 0.235 0.336
O 0.242 0.257 0.196
O 0.237 0.766 0.697
O 0.724 0.745 0.837
Na has 3 or 4 Sb/O at 2.26–3.63 Å (uncounted ones from 3.66).
Volume 21.67 Å³/atom. Energy +5.5 meV/atom.
By those neighbours, the Na polyhedra share corners and edges with one another and form a three-dimensional network. All the bonds between cations and anions together form a three-dimensional network.

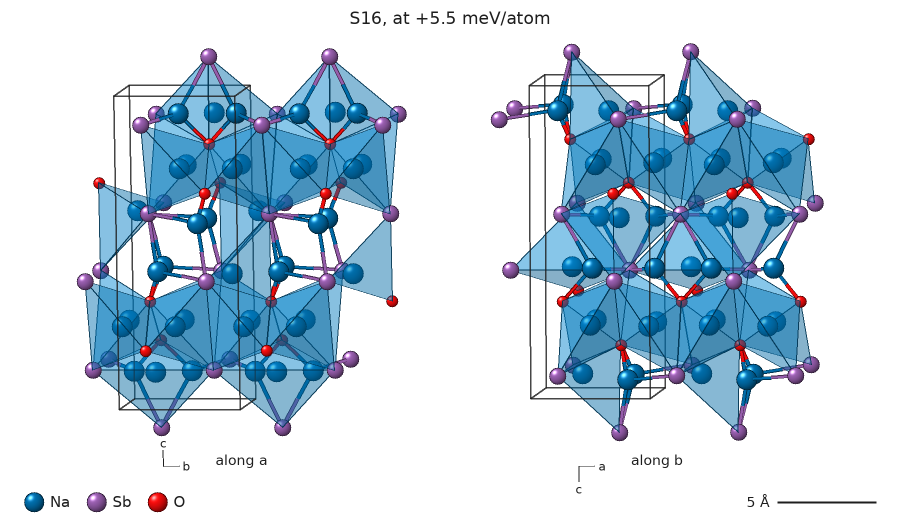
S16, at +5.5 meV/atom, seen along a (left) and along b (right), with its conventional cell outlined. Polyhedra are drawn round Na where four to nine neighbours enclose it.

S17, with 28 atoms in the cell that was calculated:
Pnma; a 16.216, b 6.249, c 5.956, α 90.0, β 90.0, γ 90.0
Na 8d 0.324 0.487 0.950
Na 8d 0.496 0.490 0.780
Na 4c 0.359 0.250 0.371
Sb 4c 0.147 0.250 0.989
O 4c 0.429 0.250 0.026
Na has 3 or 4 Sb/O at 2.30–3.31 Å.
Volume 21.55 Å³/atom. Energy +6.3 meV/atom.
By those neighbours, the Na polyhedra share corners and edges with one another and form a three-dimensional network. All the bonds between cations and anions together form a three-dimensional network.

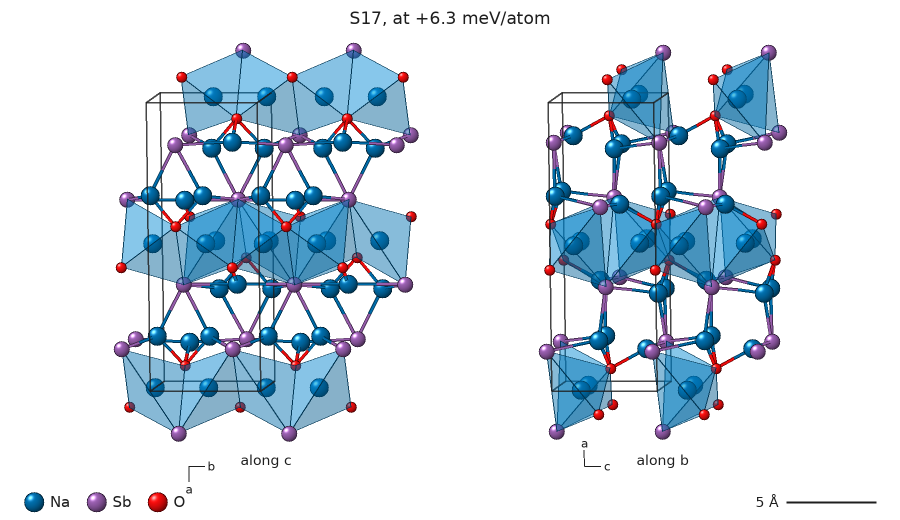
S17, at +6.3 meV/atom, seen along c (left) and along b (right), with its conventional cell outlined. Polyhedra are drawn round Na where four to nine neighbours enclose it.

S18, with 28 atoms in the cell that was calculated:
Pm; a 5.999, b 12.475, c 8.603, α 90.0, β 110.1, γ 90.0
Na 2c 0.989 0.748 0.705
Na 1b 0.005 0.500 0.297
Na 2c 0.719 0.631 0.993
Na 2c 0.282 0.381 0.007
Na 2c 0.620 0.621 0.348
Na 2c 0.375 0.629 0.650
Na 2c 0.382 0.866 0.650
Na 1a 0.271 0.000 0.292
Na 2c 0.709 0.124 0.001
Na 2c 0.267 0.873 0.001
Na 2c 0.728 0.117 0.352
Sb 2c 0.138 0.749 0.297
Sb 1b 0.866 0.500 0.701
Sb 1a 0.855 0.000 0.706
O 2c 0.402 0.749 0.858
O 1b 0.596 0.500 0.141
O 1a 0.540 0.000 0.144
Na has 3 or 4 Sb/O at 2.29–3.61 Å (uncounted ones from 3.66).
Volume 21.59 Å³/atom. Energy +6.3 meV/atom.
By those neighbours, the Na polyhedra share corners and edges with one another and form a three-dimensional network. All the bonds between cations and anions together form a three-dimensional network.

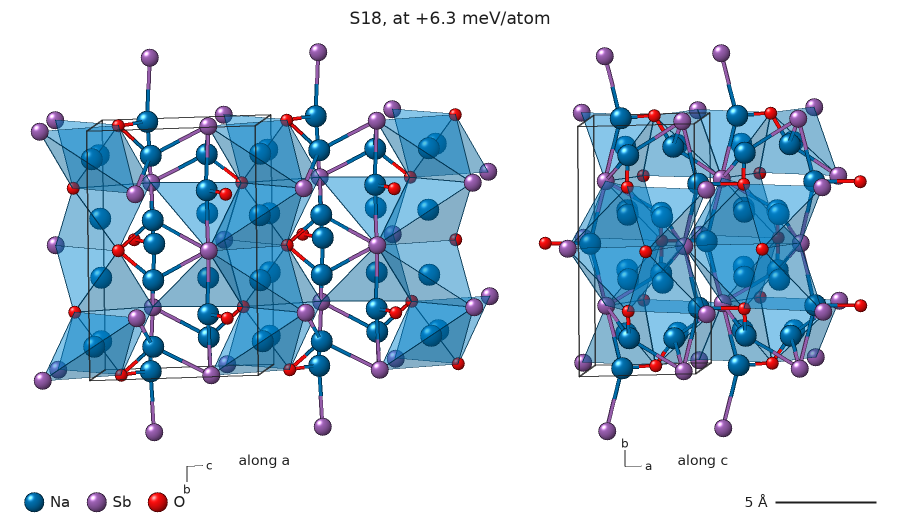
S18, at +6.3 meV/atom, seen along a (left) and along c (right), with its conventional cell outlined. Polyhedra are drawn round Na where four to nine neighbours enclose it.

S19, with 28 atoms in the cell that was calculated:
Cm; a 32.755, b 6.294, c 5.941, α 90.0, β 100.1, γ 90.0
Na 4b 0.513 0.715 0.466
Na 4b 0.763 0.249 0.696
Na 2a 0.836 0.500 0.178
Na 4b 0.599 0.259 0.737
Na 4b 0.515 0.265 0.972
Na 2a 0.684 0.000 0.045
Na 4b 0.927 0.762 0.193
Na 4b 0.763 0.752 0.248
Na 2a 0.940 0.000 0.785
Na 4b 0.677 0.239 0.452
Na 2a 0.594 0.500 0.142
Na 4b 0.851 0.265 0.617
Sb 2a 0.940 0.500 0.660
Sb 2a 0.687 0.500 0.917
Sb 2a 0.589 0.000 0.269
Sb 2a 0.838 0.000 0.056
O 2a 0.798 0.500 0.487
O 2a 0.548 0.500 0.765
O 2a 0.979 0.000 0.168
O 2a 0.728 0.000 0.422
Na has 3 or 4 Sb/O at 2.27–3.59 Å (uncounted ones from 3.54).
Volume 21.53 Å³/atom. Energy +6.3 meV/atom.
By those neighbours, the Na polyhedra share corners and edges with one another and form a three-dimensional network. All the bonds between cations and anions together form a three-dimensional network.

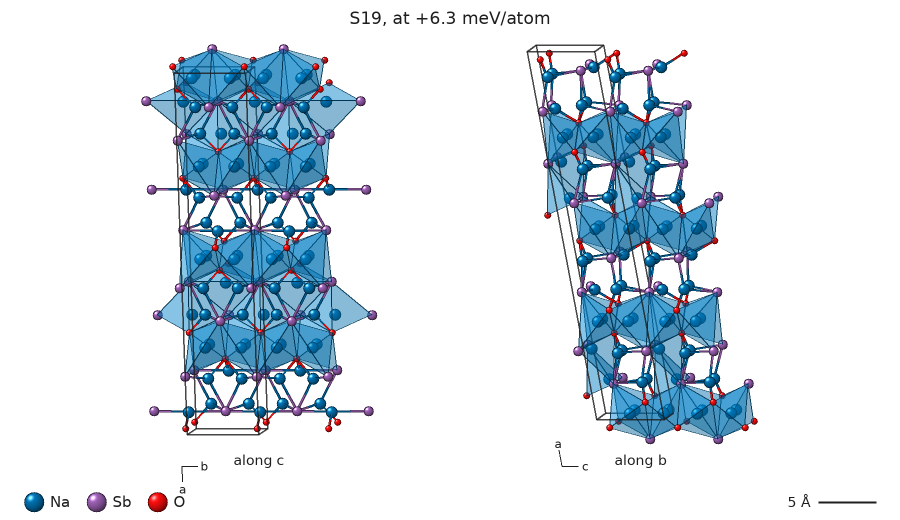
S19, at +6.3 meV/atom, seen along c (left) and along b (right), with its conventional cell outlined. Polyhedra are drawn round Na where four to nine neighbours enclose it.

S20, with 56 atoms in the cell that was calculated:
Pc; a 12.503, b 8.630, c 11.148, α 90.0, β 90.0, γ 90.0
Na 2a 0.495 0.581 0.120
Na 2a 0.743 0.087 0.373
Na 2a 0.877 0.572 0.936
Na 2a 0.866 0.054 0.598
Na 2a 0.626 0.290 0.114
Na 2a 0.613 0.794 0.384
Na 2a 0.868 0.704 0.607
Na 2a 0.869 0.199 0.882
Na 2a 0.617 0.549 0.897
Na 2a 0.624 0.054 0.598
Na 2a 0.995 0.582 0.236
Na 2a 0.247 0.087 0.373
Na 2a 0.373 0.549 0.897
Na 2a 0.367 0.054 0.599
Na 2a 0.122 0.296 0.107
Na 2a 0.121 0.801 0.382
Na 2a 0.364 0.710 0.614
Na 2a 0.377 0.206 0.884
Na 2a 0.112 0.573 0.937
Na 2a 0.124 0.053 0.599
Sb 2a 0.744 0.376 0.671
Sb 2a 0.495 0.874 0.829
Sb 2a 0.246 0.376 0.671
Sb 2a 0.995 0.873 0.822
O 2a 0.744 0.115 0.018
O 2a 0.495 0.620 0.479
O 2a 0.246 0.115 0.018
O 2a 0.995 0.628 0.451
Na has 3 or 4 Sb/O at 2.28–3.54 Å.
Volume 21.48 Å³/atom. Energy +6.3 meV/atom.
By those neighbours, the Na polyhedra share corners and edges with one another and form a three-dimensional network. All the bonds between cations and anions together form a three-dimensional network.

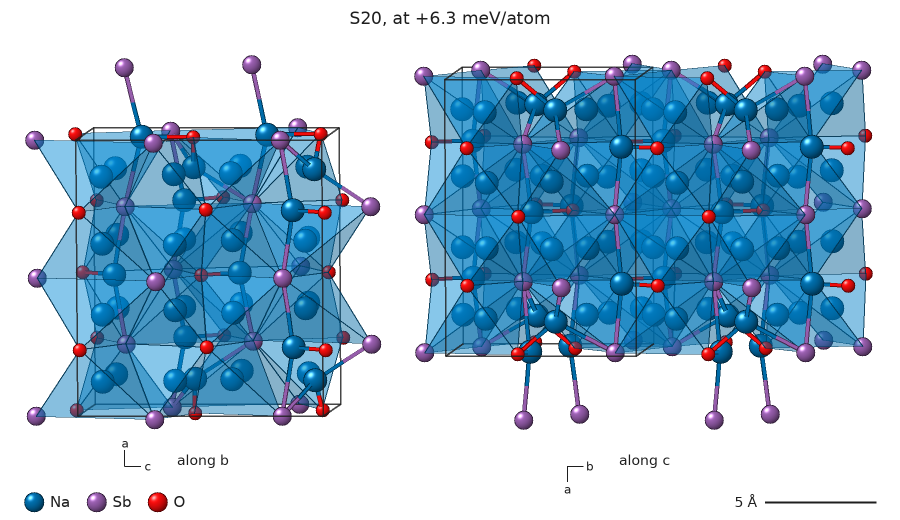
S20, at +6.3 meV/atom, seen along b (left) and along c (right), with its conventional cell outlined. Polyhedra are drawn round Na where four to nine neighbours enclose it.

S21, with 56 atoms in the cell that was calculated:
P21/c; a 12.477, b 8.649, c 11.191, α 90.0, β 90.1, γ 90.0
Na 4e 0.737 0.325 0.560
Na 4e 0.501 0.320 0.569
Na 4e 0.494 0.560 0.108
Na 4e 0.375 0.652 0.741
Na 4e 0.246 0.950 0.610
Na 4e 0.122 0.157 0.886
Na 4e 0.244 0.297 0.608
Na 4e 0.001 0.795 0.894
Na 4e 0.993 0.046 0.385
Na 4e 0.751 0.946 0.613
Sb 4e 0.374 0.376 0.322
Sb 4e 0.875 0.378 0.330
O 4e 0.376 0.620 0.951
O 4e 0.877 0.632 0.978
Na has 3 or 4 Sb/O at 2.27–3.53 Å.
Volume 21.57 Å³/atom. Energy +6.4 meV/atom.

S22, with 28 atoms in the cell that was calculated:
P-1; a 5.911, b 6.297, c 16.736, α 100.8, β 100.1, γ 90.0
Na 2i 0.500 0.783 0.500
Na 2i 0.276 0.988 0.996
Na 2i 0.800 0.678 0.857
Na 2i 0.225 0.151 0.327
Na 2i 0.000 0.238 0.500
Na 2i 0.777 0.326 0.673
Na 2i 0.723 0.492 0.004
Na 2i 0.186 0.073 0.647
Na 2i 0.639 0.102 0.176
Na 2i 0.637 0.575 0.176
Sb 2i 0.308 0.574 0.648
Sb 2i 0.087 0.824 0.149
O 2i 0.490 0.714 0.929
O 2i 0.200 0.965 0.431
Na has 3 or 4 Sb/O at 2.30–3.62 Å (uncounted ones from 3.56).
Volume 21.50 Å³/atom. Energy +6.7 meV/atom.

S23, with 28 atoms in the cell that was calculated:
Pbcm; a 6.008, b 16.095, c 6.238, α 90.0, β 90.0, γ 90.0
Na 4c 0.480 0.750 0.500
Na 4c 0.032 0.750 0.500
Na 8e 0.682 0.423 0.989
Na 4d 0.907 0.594 0.250
Sb 4d 0.228 0.099 0.750
O 4d 0.239 0.821 0.750
Na has 3 or 4 Sb/O at 2.27–3.66 Å (uncounted ones from 3.68).
Volume 21.54 Å³/atom. Energy +6.8 meV/atom.

S24, with 56 atoms in the cell that was calculated:
Pbca; a 6.219, b 12.121, c 16.069, α 90.0, β 90.0, γ 90.0
Na 8c 0.001 0.239 0.250
Na 8c 0.008 0.016 0.247
Na 8c 0.461 0.326 0.926
Na 8c 0.487 0.353 0.581
Na 8c 0.737 0.457 0.092
Sb 8c 0.242 0.115 0.600
O 8c 0.248 0.119 0.321
Na has 3 or 4 Sb/O at 2.25–3.63 Å.
Volume 21.63 Å³/atom. Energy +6.8 meV/atom.

S25, with 56 atoms in the cell that was calculated:
Pm; a 5.929, b 6.343, c 32.187, α 90.0, β 90.1, γ 90.0
Na 2c 0.899 0.287 0.382
Na 2c 0.876 0.222 0.139
Na 1b 0.285 0.500 0.311
Na 2c 0.375 0.223 0.134
Na 1a 0.485 0.000 0.214
Na 2c 0.065 0.728 0.468
Na 2c 0.577 0.758 0.051
Na 2c 0.695 0.740 0.299
Na 1a 0.983 0.000 0.058
Na 2c 0.080 0.757 0.222
Na 2c 0.404 0.732 0.387
Na 2c 0.396 0.269 0.551
Na 2c 0.899 0.278 0.885
Na 2c 0.702 0.260 0.637
Na 1b 0.791 0.500 0.966
Na 1b 0.291 0.500 0.631
Na 1a 0.499 0.000 0.720
Na 2c 0.398 0.278 0.890
Na 1b 0.454 0.500 0.469
Na 1b 0.292 0.500 0.807
Na 2c 0.894 0.713 0.554
Na 2c 0.701 0.741 0.803
Na 2c 0.063 0.255 0.720
Na 2c 0.199 0.741 0.973
Sb 1a 0.163 0.000 0.310
Sb 1b 0.107 0.500 0.061
Sb 1a 0.615 0.000 0.469
Sb 1b 0.608 0.500 0.211
Sb 1a 0.162 0.000 0.630
Sb 1a 0.165 0.000 0.810
Sb 1a 0.667 0.000 0.963
Sb 1b 0.587 0.500 0.720
O 1b 0.155 0.500 0.415
O 1a 0.148 0.000 0.171
O 1b 0.630 0.500 0.350
O 1a 0.647 0.000 0.102
O 1b 0.127 0.500 0.923
O 1b 0.628 0.500 0.854
O 1b 0.629 0.500 0.586
O 1b 0.152 0.500 0.521
Na has 3 or 4 Sb/O at 2.27–3.74 Å (uncounted ones from 3.46).
Volume 21.61 Å³/atom. Energy +7.0 meV/atom.

S26, with 56 atoms in the cell that was calculated:
C2; a 15.882, b 6.352, c 23.835, α 90.0, β 90.4, γ 90.0
Na 4c 0.677 0.221 0.186
Na 4c 0.830 0.252 0.078
Na 4c 0.514 0.770 0.120
Na 2a 0.000 0.725 0.000
Na 4c 0.830 0.736 0.078
Na 4c 0.837 0.494 0.977
Na 4c 0.677 0.768 0.186
Na 4c 0.519 0.224 0.256
Na 2a 0.000 0.263 0.000
Na 4c 0.513 0.218 0.120
Na 4c 0.831 0.743 0.299
Na 4c 0.519 0.766 0.256
Na 4c 0.901 0.495 0.196
Na 4c 0.831 0.248 0.299
Na 4c 0.836 0.495 0.648
Na 4c 0.999 0.265 0.624
Na 2b 0.000 0.710 0.500
Na 4c 0.829 0.739 0.547
Na 4c 0.828 0.255 0.546
Na 4c 0.661 0.996 0.601
Na 2b 0.000 0.283 0.500
Na 4c 0.999 0.726 0.624
Sb 4c 0.863 0.995 0.188
Sb 4c 0.655 0.494 0.058
Sb 4c 0.842 0.995 0.679
Sb 4c 0.650 0.496 0.568
O 4c 0.561 0.995 0.189
O 4c 0.933 0.494 0.061
O 4c 0.567 0.995 0.688
O 4c 0.930 0.496 0.566
Na has 3 or 4 Sb/O at 2.27–3.66 Å (uncounted ones from 3.27).
Volume 21.47 Å³/atom. Energy +8.1 meV/atom.

S27, with 28 atoms in the cell that was calculated:
Ima2; a 6.297, b 32.422, c 5.899, α 90.0, β 90.0, γ 90.0
Na 4b 0.250 0.677 0.082
Na 8c 0.023 0.747 0.461
Na 4a 0.500 0.500 0.998
Na 4b 0.250 0.427 0.588
Na 4a 0.500 0.500 0.442
Na 8c 0.510 0.337 0.664
Na 8c 0.986 0.588 0.161
Sb 4b 0.250 0.324 0.197
Sb 4b 0.250 0.575 0.706
O 4b 0.750 0.536 0.238
O 4b 0.250 0.785 0.234
Na has 3 or 4 Sb/O at 2.29–3.57 Å (uncounted ones from 3.59).
Volume 21.51 Å³/atom. Energy +8.4 meV/atom.

S28, with 42 atoms in the cell that was calculated:
Cm; a 48.326, b 6.347, c 5.942, α 90.0, β 90.1, γ 90.0
Na 4b 0.365 0.760 0.204
Na 4b 0.308 0.754 0.849
Na 2a 0.310 0.500 0.412
Na 2a 0.366 0.000 0.618
Na 4b 0.196 0.231 0.516
Na 4b 0.420 0.231 0.528
Na 4b 0.421 0.787 0.025
Na 4b 0.198 0.788 0.018
Na 4b 0.141 0.227 0.846
Na 2a 0.142 0.000 0.457
Na 2a 0.249 0.000 0.622
Na 4b 0.253 0.759 0.211
Na 4b 0.028 0.760 0.214
Na 4b 0.478 0.242 0.829
Na 2a 0.471 0.000 0.421
Na 2a 0.036 0.000 0.625
Na 4b 0.087 0.232 0.506
Na 4b 0.084 0.787 0.012
Sb 2a 0.249 0.500 0.751
Sb 2a 0.368 0.500 0.750
Sb 2a 0.309 0.000 0.324
Sb 2a 0.142 0.500 0.295
Sb 2a 0.036 0.500 0.746
Sb 2a 0.470 0.500 0.294
O 2a 0.398 0.000 0.286
O 2a 0.106 0.000 0.755
O 2a 0.176 0.000 0.759
O 2a 0.220 0.000 0.284
O 2a 0.444 0.000 0.759
O 2a 0.062 0.000 0.279
Na has 3 or 4 Sb/O at 2.27–3.77 Å (uncounted ones from 3.44).
Volume 21.70 Å³/atom. Energy +9.2 meV/atom.

S29, with 56 atoms in the cell that was calculated:
P1; a 5.907, b 6.344, c 32.343, α 90.0, β 90.4, γ 90.0
Na 0.968 0.004 0.355
Na 0.073 0.281 0.181
Na 0.458 0.007 0.361
Na 0.947 0.056 0.106
Na 0.655 0.521 0.196
Na 0.665 0.551 0.442
Na 0.150 0.039 0.024
Na 0.770 0.540 0.947
Na 0.947 0.506 0.106
Na 0.967 0.557 0.355
Na 0.167 0.544 0.271
Na 0.010 0.012 0.522
Na 0.151 0.524 0.024
Na 0.052 0.779 0.439
Na 0.458 0.554 0.361
Na 0.451 0.505 0.112
Na 0.451 0.058 0.112
Na 0.594 0.781 0.289
Na 0.667 0.010 0.442
Na 0.167 0.018 0.271
Na 0.963 0.994 0.863
Na 0.307 0.020 0.610
Na 0.465 0.011 0.860
Na 0.786 0.532 0.689
Na 0.655 0.042 0.196
Na 0.361 0.781 0.938
Na 0.504 0.993 0.527
Na 0.555 0.780 0.778
Na 0.010 0.547 0.522
Na 0.133 0.544 0.778
Na 0.785 0.026 0.688
Na 0.769 0.023 0.947
Na 0.308 0.539 0.610
Na 0.963 0.567 0.863
Na 0.465 0.550 0.860
Na 0.504 0.566 0.527
Na 0.892 0.779 0.596
Na 0.131 0.014 0.778
Na 0.557 0.281 0.031
Na 0.330 0.279 0.703
Sb 0.699 0.281 0.284
Sb 0.678 0.781 0.034
Sb 0.208 0.280 0.440
Sb 0.187 0.781 0.182
Sb 0.770 0.279 0.600
Sb 0.686 0.280 0.782
Sb 0.235 0.281 0.936
Sb 0.258 0.779 0.694
O 0.732 0.780 0.388
O 0.724 0.281 0.144
O 0.235 0.781 0.323
O 0.220 0.281 0.074
O 0.698 0.781 0.896
O 0.220 0.780 0.828
O 0.238 0.779 0.558
O 0.759 0.780 0.494
Na has 3 or 4 Sb/O at 2.26–3.62 Å (uncounted ones from 3.31).
Volume 21.64 Å³/atom. Energy +9.5 meV/atom.

S30, with 56 atoms in the cell that was calculated:
P-1; a 8.598, b 12.449, c 13.412, α 111.7, β 99.3, γ 108.6
Na 2i 0.950 0.616 0.120
Na 2i 0.112 0.430 0.198
Na 2i 0.990 0.990 0.257
Na 2i 0.880 0.879 0.499
Na 2i 0.076 0.416 0.405
Na 2i 0.314 0.658 0.405
Na 2i 0.179 0.842 0.129
Na 2i 0.642 0.626 0.991
Na 2i 0.768 0.766 0.256
Na 2i 0.215 0.867 0.644
Na 2i 0.875 0.855 0.989
Na 2i 0.361 0.675 0.699
Na 2i 0.457 0.106 0.649
Na 2i 0.190 0.895 0.432
Na 2i 0.506 0.509 0.751
Na 2i 0.436 0.084 0.109
Na 2i 0.394 0.394 0.501
Na 2i 0.375 0.144 0.906
Na 2i 0.261 0.258 0.250
Na 2i 0.306 0.659 0.898
Sb 2i 0.340 0.637 0.128
Sb 2i 0.912 0.608 0.366
Sb 2i 0.591 0.888 0.629
Sb 2i 0.160 0.857 0.869
O 2i 0.889 0.787 0.123
O 2i 0.331 0.467 0.366
O 2i 0.162 0.021 0.612
O 2i 0.577 0.727 0.877
Na has 3 or 4 Sb/O at 2.25–3.64 Å (uncounted ones from 3.54).
Volume 21.41 Å³/atom. Energy +9.7 meV/atom.

S31, with 56 atoms in the cell that was calculated:
P1; a 5.935, b 6.324, c 32.572, α 84.4, β 85.3, γ 90.0
Na 0.834 0.713 0.213
Na 0.559 0.917 0.302
Na 0.819 0.037 0.046
Na 0.390 0.624 0.392
Na 0.977 0.533 0.129
Na 0.780 0.345 0.469
Na 0.819 0.555 0.046
Na 0.249 0.949 0.215
Na 0.478 0.975 0.133
Na 0.980 0.867 0.383
Na 0.231 0.325 0.468
Na 0.981 0.389 0.383
Na 0.780 0.826 0.469
Na 0.478 0.530 0.133
Na 0.250 0.475 0.215
Na 0.231 0.848 0.468
Na 0.407 0.793 0.053
Na 0.021 0.174 0.292
Na 0.559 0.421 0.302
Na 0.977 0.976 0.129
Na 0.332 0.718 0.722
Na 0.507 0.416 0.805
Na 0.039 0.271 0.553
Na 0.633 0.338 0.962
Na 0.167 0.786 0.638
Na 0.072 0.164 0.883
Na 0.041 0.817 0.553
Na 0.332 0.198 0.722
Na 0.664 0.234 0.633
Na 0.572 0.145 0.883
Na 0.222 0.093 0.968
Na 0.572 0.609 0.883
Na 0.072 0.591 0.883
Na 0.664 0.771 0.633
Na 0.749 0.964 0.710
Na 0.222 0.576 0.968
Na 0.651 0.045 0.550
Na 0.919 0.662 0.798
Na 0.919 0.178 0.798
Na 0.167 0.213 0.638
Sb 0.523 0.125 0.391
Sb 0.087 0.670 0.299
Sb 0.707 0.215 0.210
Sb 0.280 0.291 0.056
Sb 0.376 0.914 0.809
Sb 0.870 0.464 0.710
Sb 0.766 0.840 0.959
Sb 0.491 0.544 0.551
O 0.195 0.737 0.165
O 0.723 0.771 0.096
O 0.044 0.603 0.435
O 0.974 0.070 0.500
O 0.421 0.983 0.671
O 0.927 0.017 0.605
O 0.822 0.395 0.849
O 0.320 0.360 0.918
Na has 3 or 4 Sb/O at 2.26–3.75 Å (uncounted ones from 3.45).
Volume 21.65 Å³/atom. Energy +10.1 meV/atom.

S32, with 28 atoms in the cell that was calculated:
Pmc21; a 6.270, b 8.639, c 11.126, α 90.0, β 90.0, γ 90.0
Na 4c 0.749 0.303 0.513
Na 2b 0.500 0.919 0.160
Na 4c 0.263 0.069 0.960
Na 4c 0.243 0.443 0.798
Na 4c 0.244 0.206 0.287
Na 2a 0.000 0.591 0.526
Sb 2a 0.000 0.879 0.221
Sb 2b 0.500 0.373 0.074
O 2a 0.000 0.612 0.878
O 2b 0.500 0.130 0.444
Na has 3 or 4 Sb/O at 2.28–3.52 Å.
Volume 21.52 Å³/atom. Energy +10.4 meV/atom.

S33, with 14 atoms in the cell that was calculated:
Cc; a 5.958, b 16.234, c 6.261, α 90.0, β 90.0, γ 90.0
Na 4a 0.376 0.646 0.324
Na 4a 0.963 0.500 0.574
Na 4a 0.020 0.000 0.074
Na 4a 0.301 0.825 0.587
Na 4a 0.302 0.825 0.058
Sb 4a 0.252 0.648 0.824
O 4a 0.223 0.928 0.824
Na has 3 or 4 Sb/O at 2.29–3.35 Å.
Volume 21.63 Å³/atom. Energy +10.8 meV/atom.

S34, with 42 atoms in the cell that was calculated:
Cm; a 48.558, b 6.347, c 5.920, α 90.0, β 90.6, γ 90.0
Na 4b 0.878 0.265 0.166
Na 4b 0.818 0.252 0.818
Na 2a 0.828 0.000 0.363
Na 2a 0.878 0.500 0.589
Na 4b 0.932 0.731 0.501
Na 4b 0.934 0.286 0.997
Na 4b 0.707 0.276 0.042
Na 4b 0.653 0.729 0.837
Na 2a 0.655 0.500 0.451
Na 4b 0.711 0.722 0.537
Na 2a 0.758 0.500 0.925
Na 4b 0.766 0.259 0.340
Na 4b 0.541 0.260 0.199
Na 4b 0.991 0.742 0.802
Na 2a 0.983 0.500 0.392
Na 2a 0.550 0.500 0.611
Na 4b 0.600 0.732 0.492
Na 4b 0.596 0.287 0.998
Sb 2a 0.759 0.000 0.805
Sb 2a 0.881 0.000 0.720
Sb 2a 0.822 0.500 0.290
Sb 2a 0.654 0.000 0.293
Sb 2a 0.549 0.000 0.729
Sb 2a 0.982 0.000 0.269
O 2a 0.911 0.500 0.255
O 2a 0.618 0.500 0.744
O 2a 0.688 0.500 0.769
O 2a 0.732 0.500 0.269
O 2a 0.957 0.500 0.732
O 2a 0.575 0.500 0.265
Na has 3 or 4 Sb/O at 2.26–3.77 Å (uncounted ones from 3.40).
Volume 21.72 Å³/atom. Energy +11.3 meV/atom.

S35, with 14 atoms in the cell that was calculated:
P1; a 6.072, b 6.216, c 8.635, α 89.7, β 69.5, γ 90.0
Na 0.019 0.994 0.011
Na 0.019 0.494 0.010
Na 0.378 0.475 0.667
Na 0.034 0.514 0.354
Na 0.950 0.051 0.366
Na 0.303 0.938 0.655
Na 0.731 0.759 0.712
Na 0.435 0.231 0.308
Na 0.455 0.995 0.010
Na 0.466 0.496 0.011
Sb 0.587 0.736 0.306
Sb 0.882 0.253 0.715
O 0.328 0.739 0.868
O 0.186 0.250 0.153
Na has 3 or 4 Sb/O at 2.25–3.51 Å.
Volume 21.80 Å³/atom. Energy +11.4 meV/atom.

S36, with 56 atoms in the cell that was calculated:
Cm; a 17.284, b 12.523, c 11.969, α 90.0, β 111.9, γ 90.0
Na 4b 0.058 0.379 0.377
Na 4b 0.873 0.612 0.342
Na 4b 0.206 0.750 0.370
Na 4b 0.125 0.868 0.147
Na 2a 0.757 0.500 0.040
Na 4b 0.123 0.629 0.149
Na 4b 0.953 0.626 0.149
Na 4b 0.309 0.381 0.874
Na 4b 0.138 0.620 0.873
Na 4b 0.958 0.250 0.867
Na 4b 0.872 0.368 0.642
Na 2a 0.052 0.500 0.651
Na 4b 0.874 0.129 0.649
Na 4b 0.202 0.631 0.647
Na 4b 0.061 0.876 0.374
Na 4b 0.878 0.131 0.359
Na 2a 0.303 0.500 0.154
Na 4b 0.954 0.130 0.150
Na 4b 0.815 0.373 0.877
Na 4b 0.618 0.618 0.836
Na 2a 0.507 0.500 0.549
Na 4b 0.703 0.624 0.657
Sb 4b 0.773 0.248 0.093
Sb 2a 0.735 0.500 0.433
Sb 4b 0.022 0.248 0.591
Sb 2a 0.990 0.500 0.926
Sb 2a 0.241 0.500 0.428
Sb 2a 0.488 0.500 0.933
O 4b 0.065 0.749 0.238
O 2a 0.955 0.500 0.287
O 4b 0.815 0.249 0.738
O 2a 0.196 0.500 0.781
O 2a 0.450 0.500 0.301
O 2a 0.712 0.500 0.817
Na has 3 or 4 Sb/O at 2.25–3.82 Å (uncounted ones from 3.59).
Volume 21.47 Å³/atom. Energy +11.6 meV/atom.

S37, with 42 atoms in the cell that was calculated:
P1; a 5.960, b 6.311, c 24.394, α 90.0, β 83.0, γ 90.0
Na 0.080 0.323 0.760
Na 0.494 0.328 0.648
Na 0.929 0.582 0.649
Na 0.494 0.837 0.649
Na 0.079 0.842 0.759
Na 0.781 0.082 0.531
Na 0.222 0.860 0.869
Na 0.668 0.083 0.765
Na 0.222 0.304 0.869
Na 0.717 0.304 0.875
Na 0.437 0.302 0.428
Na 0.805 0.854 0.314
Na 0.418 0.081 0.313
Na 0.942 0.303 0.424
Na 0.436 0.861 0.428
Na 0.804 0.310 0.314
Na 0.717 0.860 0.874
Na 0.941 0.859 0.424
Na 0.188 0.323 0.538
Na 0.190 0.843 0.538
Na 0.782 0.821 0.089
Na 0.463 0.840 0.985
Na 0.061 0.082 0.976
Na 0.783 0.342 0.089
Na 0.187 0.582 0.098
Na 0.464 0.323 0.985
Na 0.559 0.823 0.203
Na 0.012 0.321 0.202
Na 0.559 0.340 0.203
Na 0.011 0.843 0.202
Sb 0.654 0.582 0.529
Sb 0.537 0.582 0.768
Sb 0.020 0.082 0.649
Sb 0.259 0.581 0.315
Sb 0.317 0.082 0.102
Sb 0.937 0.582 0.972
O 0.972 0.082 0.827
O 0.748 0.082 0.244
O 0.695 0.081 0.384
O 0.148 0.082 0.471
O 0.425 0.082 0.918
O 0.832 0.582 0.157
Na has 3 or 4 Sb/O at 2.24–3.60 Å (uncounted ones from 3.54).
Volume 21.69 Å³/atom. Energy +11.8 meV/atom.

S38, with 42 atoms in the cell that was calculated:
P-1; a 8.596, b 8.653, c 13.407, α 104.6, β 100.6, γ 105.1
Na 2i 0.844 0.696 0.735
Na 2i 0.198 0.944 0.909
Na 2i 0.853 0.067 0.881
Na 2i 0.498 0.654 0.575
Na 2i 0.177 0.354 0.485
Na 2i 0.500 0.844 0.920
Na 2i 0.518 0.821 0.418
Na 2i 0.153 0.652 0.431
Na 2i 0.165 0.995 0.621
Na 2i 0.497 0.015 0.764
Na 2i 0.853 0.381 0.048
Na 2i 0.270 0.649 0.231
Na 2i 0.837 0.711 0.228
Na 2i 0.500 0.313 0.913
Na 2i 0.522 0.511 0.267
Sb 2i 0.193 0.655 0.694
Sb 2i 0.797 0.013 0.634
Sb 2i 0.204 0.315 0.036
O 2i 0.396 0.220 0.733
O 2i 0.644 0.465 0.607
O 2i 0.356 0.873 0.049
Na has 3 or 4 Sb/O at 2.25–3.63 Å (uncounted ones from 3.53).
Volume 21.38 Å³/atom. Energy +12.0 meV/atom.

S39, with 56 atoms in the cell that was calculated:
P1; a 6.228, b 8.536, c 24.574, α 90.1, β 90.1, γ 111.2
Na 0.989 0.698 0.128
Na 0.966 0.331 0.251
Na 0.697 0.011 0.187
Na 0.256 0.012 0.313
Na 0.559 0.357 0.196
Na 0.574 0.359 0.311
Na 0.390 0.661 0.180
Na 0.344 0.662 0.056
Na 0.697 0.011 0.317
Na 0.255 0.007 0.192
Na 0.991 0.703 0.377
Na 0.435 0.355 0.974
Na 0.698 0.004 0.438
Na 0.250 0.014 0.063
Na 0.622 0.353 0.434
Na 0.638 0.343 0.073
Na 0.356 0.666 0.446
Na 0.381 0.663 0.321
Na 0.696 0.000 0.066
Na 0.257 0.018 0.443
Na 0.140 0.650 0.595
Na 0.896 0.350 0.772
Na 0.720 0.007 0.691
Na 0.237 0.963 0.808
Na 0.665 0.334 0.673
Na 0.396 0.338 0.766
Na 0.302 0.670 0.707
Na 0.628 0.688 0.623
Na 0.914 0.337 0.985
Na 0.258 0.000 0.688
Na 0.084 0.653 0.883
Na 0.497 0.364 0.544
Na 0.688 0.968 0.945
Na 0.272 0.003 0.566
Na 0.579 0.192 0.870
Na 0.951 0.327 0.510
Na 0.538 0.654 0.871
Na 0.698 0.970 0.808
Na 0.701 0.003 0.565
Na 0.246 0.977 0.944
Sb 0.114 0.307 0.124
Sb 0.837 0.710 0.252
Sb 0.113 0.311 0.380
Sb 0.836 0.693 0.002
Sb 0.143 0.302 0.634
Sb 0.822 0.689 0.748
Sb 0.121 0.277 0.875
Sb 0.845 0.709 0.502
O 0.385 0.870 0.125
O 0.565 0.152 0.253
O 0.386 0.872 0.379
O 0.553 0.144 0.002
O 0.430 0.866 0.631
O 0.554 0.139 0.753
O 0.427 0.888 0.876
O 0.567 0.151 0.502
Na has 3 or 4 Sb/O at 2.24–3.69 Å (uncounted ones from 3.27).
Volume 21.76 Å³/atom. Energy +12.3 meV/atom.

The lowest state's formation energy from the elements is -0.891 eV per atom. It lies at +15.5 meV/atom against the lowest mixture of the competing phases that were tried. At 0 K in this potential, Na5SbO is unstable against decomposition into Na2O and Na3Sb. In this potential, at 100, 200, 300, 450, 600, 750 and 900 K Na5SbO is unstable, and would split into Na2O and Na3Sb.
